# The electronic properties of each polymorph of Zn3BP3O12

The nominal charges in Zn3BP3O12 are Zn +2, B +3, P +5 and O -2. A search with a learned interatomic potential found its low states, of which a few were chosen to stand for the rest. The states were relaxed in DFT (VASP 6.6.1, r²SCAN+rVV10, PAW, a cutoff of 600 eV, no spin-orbit coupling and no U), keeping their symmetry. They were picked by the potential's energies, as the lowest states of the close polymorphs and of some unlike ones, with samples of the orderings, so some low states are left out. The relaxations used a coarser k-mesh than the final energies and bands. A structure is given by its space group, its conventional cell in Å and degrees, and one atom of each site, with its Wyckoff position and fractional coordinates. Wave vectors and meshes refer to the primitive cell that was calculated, which isn't always the one printed. An atom's neighbours are those within 1.2 times the distance of its nearest, with each distance scaled by the two atoms' covalent radii, and any within the sum of those radii.

The states, with their space group (at a looser tolerance than in the listed structures), their energy in meV per atom above the lowest in DFT and in the learned potential, their volume in Å³/atom, and their r²SCAN+rVV10 gap in eV:
S1 (an ordered state), Cc: 0.0, 0.0, 11.13, 4.66 (8.20 in the hybrid)
S2 (an ordered state of polymorph S3), P1: +0.7, +2.3, 10.96, 4.44 (7.95 in the hybrid)
S3 (an ordered state), P1: +1.3, +2.6, 11.00, 4.60 (8.10 in the hybrid)
S7 (an ordered state), P1: +2.9, +6.0, 10.85, 4.63 (8.16 in the hybrid)
S13 (an ordered state), P1: +5.0, +8.5, 10.94, 4.60 (8.16 in the hybrid)
S9 (an ordered state), Cc: +6.7, +6.1, 11.42, 4.55 (8.06 in the hybrid)
S16 (an ordered state), P1: +8.0, +9.4, 11.16, 4.17 (7.65 in the hybrid)
S17 (an ordered state), P1: +8.1, +9.5, 11.06, 4.35 (7.84 in the hybrid)
S18 (an ordered state), Cc: +10.0, +9.6, 11.16, 4.59 (8.11 in the hybrid)
S14 (an ordered state), P1: +10.5, +8.8, 11.41, 4.67 (8.19 in the hybrid)
S19 (an ordered state), P1: +11.1, +9.8, 11.42, 4.63 (8.13 in the hybrid)
S40 (an ordered state), P1: +18.2, +13.6, 12.46, 4.34 (7.82 in the hybrid)
S360 (an ordered state), R3c: +31.3, +33.8, 11.85, 4.58 (8.04 in the hybrid)
S363 (an ordered state), R3c: +43.0, +33.8, 13.57, 4.39 (7.80 in the hybrid)
F1-SQS (a special quasirandom structure of polymorph S3), P1: +72.1, +72.7, 12.40, 3.66 (7.07 in the hybrid)
The hybrid's share of exact exchange is 1/ε∞. For S40, S360, S363, F1-SQS, S2, S3, S7, S9, S14, S19, S13, S18, S16 and S17 it was taken from another low structure's ε∞. Any other ordering takes its framework's.

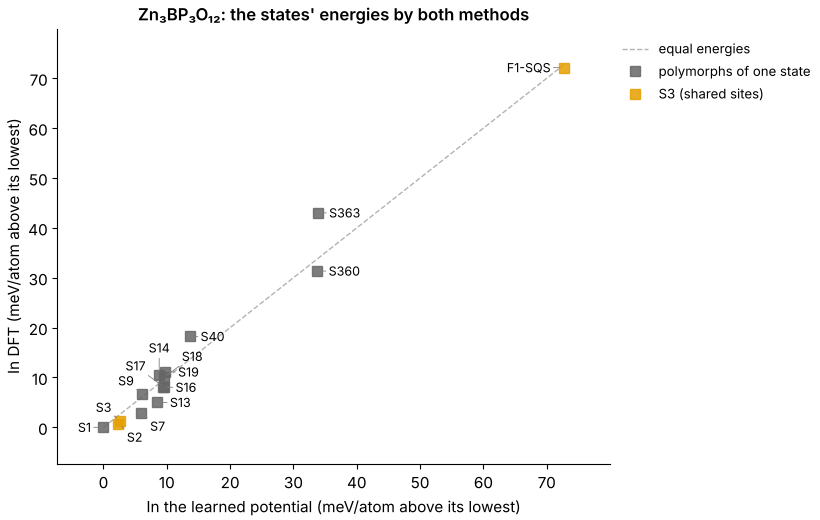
The static energies of the 15 states relaxed in r²SCAN+rVV10 against the learned potential's, by polymorph. Both put S1 lowest. After a common shift the two differ by 3.1 meV/atom, as a root mean square.

## Each polymorph's properties

The polymorphs' properties are for static structures, with no thermal expansion and no shift of the gap by vibrations.

Polymorph S1, which is taken as one ordered structure:
volume: 11.13 Å³/atom
r²SCAN+rVV10 gap: 4.665 eV
r²SCAN+rVV10 direct gap: 4.828 eV
gap in the hybrid: 8.198 eV
mean inverse hole mass: 0.20 per electron mass
mean inverse electron mass: 2.03 per electron mass
framework's ε∞: 2.83

Polymorph S3 at 100 K, from its state S2 alone, its lowest in free energy:
volume: 10.96 Å³/atom
r²SCAN+rVV10 gap: 4.441 eV
r²SCAN+rVV10 direct gap: 4.652 eV
gap in the hybrid: 7.954 eV
mean inverse hole mass: 0.10 per electron mass
mean inverse electron mass: 2.09 per electron mass

Polymorph S3 at 200 K, from its state S2 alone, its lowest in free energy:
volume: 10.96 Å³/atom
r²SCAN+rVV10 gap: 4.441 eV
r²SCAN+rVV10 direct gap: 4.652 eV
gap in the hybrid: 7.954 eV
mean inverse hole mass: 0.10 per electron mass
mean inverse electron mass: 2.09 per electron mass

Polymorph S3 at 300 K, from its state S2 alone, its lowest in free energy:
volume: 10.96 Å³/atom
r²SCAN+rVV10 gap: 4.441 eV
r²SCAN+rVV10 direct gap: 4.652 eV
gap in the hybrid: 7.954 eV
mean inverse hole mass: 0.10 per electron mass
mean inverse electron mass: 2.09 per electron mass

Polymorph S3 at 450 K, from its state S2 alone, its lowest in free energy:
volume: 10.96 Å³/atom
r²SCAN+rVV10 gap: 4.441 eV
r²SCAN+rVV10 direct gap: 4.652 eV
gap in the hybrid: 7.954 eV
mean inverse hole mass: 0.10 per electron mass
mean inverse electron mass: 2.09 per electron mass

Polymorph S3 at 600 K, from its state S2 alone, its lowest in free energy:
volume: 10.96 Å³/atom
r²SCAN+rVV10 gap: 4.441 eV
r²SCAN+rVV10 direct gap: 4.652 eV
gap in the hybrid: 7.954 eV
mean inverse hole mass: 0.10 per electron mass
mean inverse electron mass: 2.09 per electron mass

Polymorph S3 at 750 K, from its state S3 alone, its lowest in free energy:
volume: 11.00 Å³/atom
r²SCAN+rVV10 gap: 4.600 eV
r²SCAN+rVV10 direct gap: 4.798 eV
gap in the hybrid: 8.097 eV
mean inverse hole mass: 0.19 per electron mass
mean inverse electron mass: 2.12 per electron mass

Polymorph S3 at 900 K, from its state S3 alone, its lowest in free energy:
volume: 11.00 Å³/atom
r²SCAN+rVV10 gap: 4.600 eV
r²SCAN+rVV10 direct gap: 4.798 eV
gap in the hybrid: 8.097 eV
mean inverse hole mass: 0.19 per electron mass
mean inverse electron mass: 2.12 per electron mass

Polymorph S3 at 1050 K, from its state S3 alone, its lowest in free energy:
volume: 11.00 Å³/atom
r²SCAN+rVV10 gap: 4.600 eV
r²SCAN+rVV10 direct gap: 4.798 eV
gap in the hybrid: 8.097 eV
mean inverse hole mass: 0.19 per electron mass
mean inverse electron mass: 2.12 per electron mass

Polymorph S3 at 1200 K, from its state S3 alone, its lowest in free energy:
volume: 11.00 Å³/atom
r²SCAN+rVV10 gap: 4.600 eV
r²SCAN+rVV10 direct gap: 4.798 eV
gap in the hybrid: 8.097 eV
mean inverse hole mass: 0.19 per electron mass
mean inverse electron mass: 2.12 per electron mass

Polymorph S3 at 1500 K, from its state S3 alone, its lowest in free energy:
volume: 11.00 Å³/atom
r²SCAN+rVV10 gap: 4.600 eV
r²SCAN+rVV10 direct gap: 4.798 eV
gap in the hybrid: 8.097 eV
mean inverse hole mass: 0.19 per electron mass
mean inverse electron mass: 2.12 per electron mass

Polymorph S3 at 1800 K, from its state S3 alone, its lowest in free energy:
volume: 11.00 Å³/atom
r²SCAN+rVV10 gap: 4.600 eV
r²SCAN+rVV10 direct gap: 4.798 eV
gap in the hybrid: 8.097 eV
mean inverse hole mass: 0.19 per electron mass
mean inverse electron mass: 2.12 per electron mass

Polymorph S7, which is taken as one ordered structure:
volume: 10.85 Å³/atom
r²SCAN+rVV10 gap: 4.628 eV
r²SCAN+rVV10 direct gap: 4.676 eV
gap in the hybrid: 8.157 eV
mean inverse hole mass: 0.19 per electron mass
mean inverse electron mass: 2.10 per electron mass

Polymorph S13, which is taken as one ordered structure:
volume: 10.94 Å³/atom
r²SCAN+rVV10 gap: 4.597 eV
r²SCAN+rVV10 direct gap: 4.801 eV
gap in the hybrid: 8.160 eV
mean inverse hole mass: 0.31 per electron mass
mean inverse electron mass: 2.05 per electron mass

Polymorph S9, which is taken as one ordered structure:
volume: 11.42 Å³/atom
r²SCAN+rVV10 gap: 4.552 eV
r²SCAN+rVV10 direct gap: 4.552 eV
gap in the hybrid: 8.060 eV
mean inverse hole mass: 0.15 per electron mass
mean inverse electron mass: 1.94 per electron mass

Polymorph S16, which is taken as one ordered structure:
volume: 11.16 Å³/atom
r²SCAN+rVV10 gap: 4.167 eV
r²SCAN+rVV10 direct gap: 4.486 eV
gap in the hybrid: 7.650 eV
mean inverse hole mass: 0.19 per electron mass
mean inverse electron mass: 1.98 per electron mass

Polymorph S17, which is taken as one ordered structure:
volume: 11.06 Å³/atom
r²SCAN+rVV10 gap: 4.349 eV
r²SCAN+rVV10 direct gap: 4.447 eV
gap in the hybrid: 7.837 eV
mean inverse hole mass: 0.05 per electron mass
mean inverse electron mass: 2.03 per electron mass

Polymorph S18, which is taken as one ordered structure:
volume: 11.16 Å³/atom
r²SCAN+rVV10 gap: 4.586 eV
r²SCAN+rVV10 direct gap: 4.721 eV
gap in the hybrid: 8.114 eV
mean inverse hole mass: 0.28 per electron mass
mean inverse electron mass: 2.02 per electron mass

Polymorph S14, which is taken as one ordered structure:
volume: 11.41 Å³/atom
r²SCAN+rVV10 gap: 4.671 eV
r²SCAN+rVV10 direct gap: 4.749 eV
gap in the hybrid: 8.185 eV
mean inverse hole mass: 0.16 per electron mass
mean inverse electron mass: 1.99 per electron mass

Polymorph S19, which is taken as one ordered structure:
volume: 11.42 Å³/atom
r²SCAN+rVV10 gap: 4.629 eV
r²SCAN+rVV10 direct gap: 4.717 eV
gap in the hybrid: 8.126 eV
mean inverse hole mass: 0.16 per electron mass
mean inverse electron mass: 2.00 per electron mass

Polymorph S40, which is taken as one ordered structure:
volume: 12.46 Å³/atom
r²SCAN+rVV10 gap: 4.342 eV
r²SCAN+rVV10 direct gap: 4.750 eV
gap in the hybrid: 7.819 eV
mean inverse hole mass: 0.26 per electron mass
mean inverse electron mass: 1.92 per electron mass

Polymorph S360, which is taken as one ordered structure:
volume: 11.85 Å³/atom
r²SCAN+rVV10 gap: 4.583 eV
r²SCAN+rVV10 direct gap: 4.628 eV
gap in the hybrid: 8.041 eV
mean inverse hole mass: 0.18 per electron mass
mean inverse electron mass: 2.00 per electron mass

Polymorph S363, which is taken as one ordered structure:
volume: 13.57 Å³/atom
r²SCAN+rVV10 gap: 4.390 eV
r²SCAN+rVV10 direct gap: 4.390 eV
gap in the hybrid: 7.796 eV
mean inverse hole mass: 0.24 per electron mass
mean inverse electron mass: 1.92 per electron mass

The mean density of states of polymorph S3 at 300 K, per eV and atom, every 0.2 eV from -8 eV, with each ordering's valence top or Fermi level at 0:
0.14 0.10 0.09 0.21 0.43 0.31 0.27 0.47 0.54 0.53 0.48 0.40 0.38 0.50 0.66 0.83 1.00 1.08 1.10 0.99 0.99 1.04 0.87 0.76 0.66 0.63 0.60 0.72 0.72 0.69 0.75 0.75 0.66 0.68 0.68 0.68 0.67 0.74 0.61 0.39 0.16 0.01 0.00 0.00 0.00 0.00 0.00 0.00 0.00 0.00 0.00 0.00 0.00 0.00 0.00 0.00 0.00 0.00 0.00 0.00 0.00 0.00 0.01 0.00 0.01 0.04 0.05 0.02 0.05 0.04 0.10 0.18 0.13 0.15 0.17 0.16 0.11 0.11 0.09 0.11 0.09 0.16 0.16 0.20 0.28 0.41 0.43 0.47 0.47 0.45 0.42 0.41 0.46 0.51 0.50 0.48 0.47 0.47 0.43 0.42 0.42 0.40 0.33

The mean density of states of polymorph S3 at 900 K, per eV and atom, every 0.2 eV from -8 eV, with each ordering's valence top or Fermi level at 0:
0.28 0.10 0.09 0.09 0.28 0.47 0.26 0.42 0.45 0.52 0.50 0.49 0.59 0.14 0.47 0.86 0.91 1.01 1.02 1.12 1.23 0.90 0.89 0.79 0.74 0.63 0.58 0.63 0.71 0.75 0.73 0.76 0.72 0.69 0.66 0.71 0.66 0.68 0.63 0.68 0.31 0.01 0.00 0.00 0.00 0.00 0.00 0.00 0.00 0.00 0.00 0.00 0.00 0.00 0.00 0.00 0.00 0.00 0.00 0.00 0.00 0.00 0.00 0.01 0.00 0.01 0.05 0.03 0.04 0.06 0.06 0.10 0.17 0.15 0.21 0.18 0.11 0.16 0.18 0.06 0.01 0.05 0.14 0.27 0.20 0.29 0.43 0.46 0.53 0.43 0.40 0.46 0.46 0.51 0.43 0.44 0.52 0.48 0.48 0.44 0.44 0.37 0.43 0.41 0.33 0.39 0.38 0.39

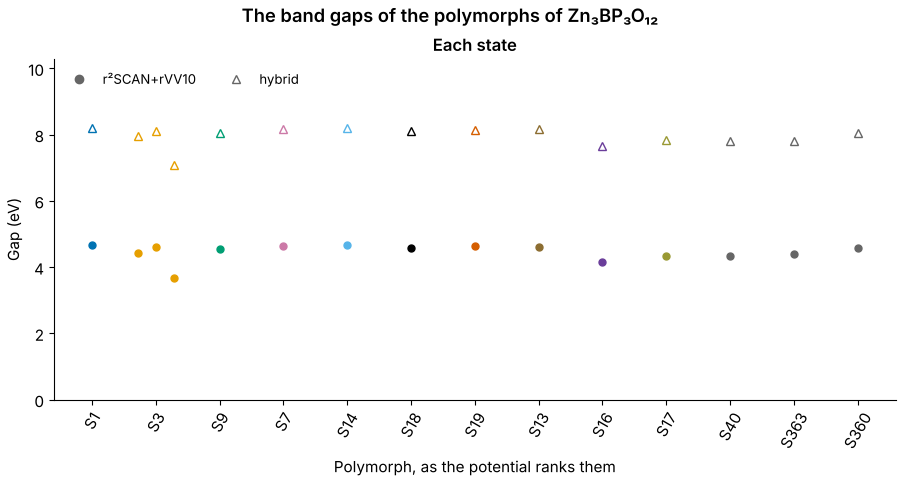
The gaps of each polymorph's states that have DFT, with the hybrid's as triangles; in r²SCAN+rVV10 S1 has 4.66 eV.

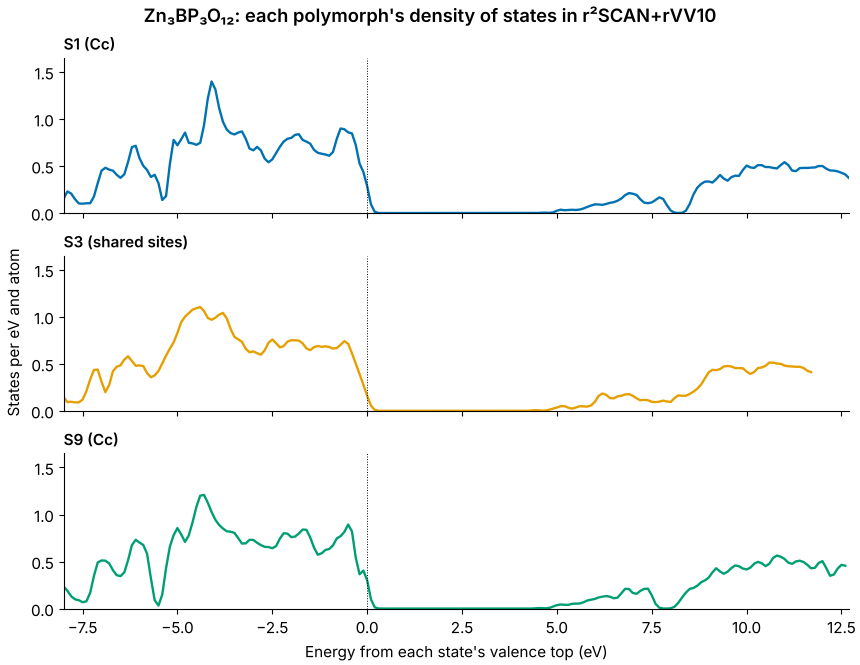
The density of states of S1, S3 and S9, the lowest 3 polymorphs in the potential at 300 K that have DFT. Each state's valence top is put at 0, and each is smeared by 0.1 eV.
